# Thermoelectric transport: Be6Si2SeCl24, polymorph F2

The bands are VASP's, in r²SCAN, with a Hubbard U where the polymorph has one.

The nominal charges in Be6Si2SeCl24 are Be +2, Si +4, Se +4 and Cl -1.

## Thermoelectric transport in Be6Si2SeCl24 (F2)

The values are those of state F2-1, which stands for the polymorph. The bands, and any rates of scattering, are those of the calculation of the carriers.

### From the bands alone

The Seebeck coefficient S is the mean entropy that a carrier takes with it, over its charge. It depends on how the time between collisions changes with energy, and not on its size, so with few carriers, all of one kind, the bands nearly settle it. Rigid bands are filled to each doping. Two simple models show how much it hangs on the scattering: one time for all carriers, and a rate in proportion to the density of states, as sound waves give. σ/τ is the conductivity for each second of that one time. A mean S is tr(σS)/tr σ, in which each direction counts by its conductivity, so off-diagonal terms can put it outside the three entries shown. The second model's rate can turn the sign of S, which is that model's doing and no prediction. Where heat excites about as many carriers as the doping gives, electrons and holes cancel in S, which then hangs on the gap and on the ratio of their times.

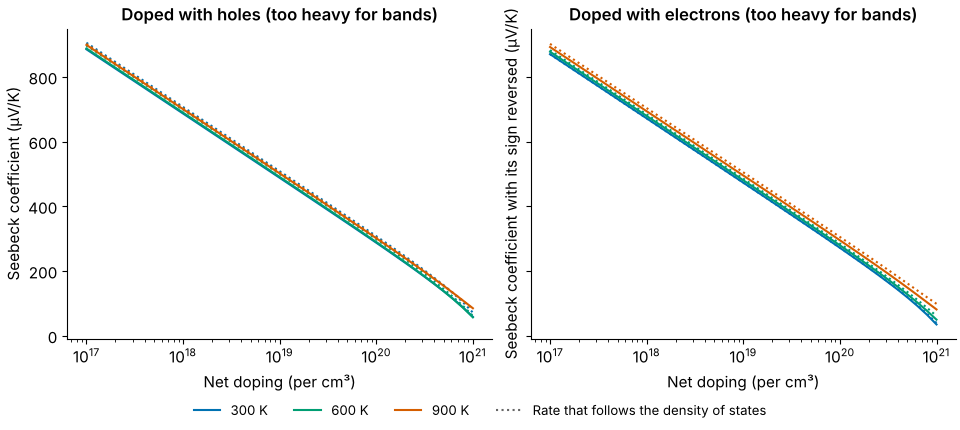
The Seebeck coefficient of Be6Si2SeCl24 (F2) from its bands alone, for grains side by side. Solid lines give every carrier the same time between collisions, and dotted ones a rate of scattering in proportion to the density of states. Where the carriers are too heavy for bands, the values are only formal.

With holes, which are too heavy for band transport, so that these are formal values, BoltzTraP2's sums give the following, with S in μV/K:

| T (K) | Net doping per cm³ | Fermi level into the band (eV) | S xx | S yy | S zz | Mean S | Mean S in the second model | σ/τ (S/(m s)) |
| --- | --- | --- | --- | --- | --- | --- | --- | --- |
| 300 | 10¹⁷ | −0.230 | +893 | +821 | +832 | +885 | +905 | 1.44×10¹⁴ |
| 300 | 3×10¹⁷ | −0.201 | +799 | +726 | +737 | +790 | +811 | 4.31×10¹⁴ |
| 300 | 10¹⁸ | −0.170 | +695 | +623 | +633 | +687 | +707 | 1.44×10¹⁵ |
| 300 | 3×10¹⁸ | −0.142 | +600 | +528 | +539 | +592 | +612 | 4.31×10¹⁵ |
| 300 | 10¹⁹ | −0.110 | +496 | +424 | +434 | +488 | +508 | 1.43×10¹⁶ |
| 300 | 3×10¹⁹ | −0.082 | +401 | +328 | +339 | +393 | +413 | 4.29×10¹⁶ |
| 300 | 10²⁰ | −0.049 | +295 | +221 | +232 | +287 | +307 | 1.41×10¹⁷ |
| 300 | 3×10²⁰ | −0.016 | +194 | +117 | +127 | +187 | +207 | 4.09×10¹⁷ |
| 300 | 10²¹ | +0.035 | +62 | −23 | −17 | +58 | +71 | 1.14×10¹⁸ |
| 600 | 10¹⁷ | −0.484 | +891 | +844 | +850 | +888 | +896 | 1.00×10¹⁴ |
| 600 | 3×10¹⁷ | −0.427 | +796 | +749 | +756 | +793 | +802 | 3.01×10¹⁴ |
| 600 | 10¹⁸ | −0.365 | +693 | +645 | +652 | +689 | +698 | 1.00×10¹⁵ |
| 600 | 3×10¹⁸ | −0.308 | +598 | +550 | +557 | +595 | +603 | 3.01×10¹⁵ |
| 600 | 10¹⁹ | −0.245 | +494 | +446 | +453 | +491 | +499 | 1.00×10¹⁶ |
| 600 | 3×10¹⁹ | −0.188 | +399 | +351 | +358 | +395 | +404 | 2.99×10¹⁶ |
| 600 | 10²⁰ | −0.124 | +293 | +245 | +252 | +289 | +298 | 9.79×10¹⁶ |
| 600 | 3×10²⁰ | −0.061 | +191 | +143 | +150 | +188 | +196 | 2.79×10¹⁷ |
| 600 | 10²¹ | +0.027 | +59 | +10 | +22 | +57 | +61 | 7.15×10¹⁷ |
| 900 | 10¹⁷ | −0.744 | +901 | +866 | +888 | +899 | +902 | 7.51×10¹³ |
| 900 | 3×10¹⁷ | −0.659 | +806 | +771 | +793 | +804 | +807 | 2.25×10¹⁴ |
| 900 | 10¹⁸ | −0.565 | +702 | +668 | +689 | +700 | +703 | 7.51×10¹⁴ |
| 900 | 3×10¹⁸ | −0.480 | +608 | +573 | +594 | +605 | +608 | 2.25×10¹⁵ |
| 900 | 10¹⁹ | −0.387 | +504 | +469 | +491 | +502 | +504 | 7.49×10¹⁵ |
| 900 | 3×10¹⁹ | −0.301 | +409 | +374 | +396 | +406 | +409 | 2.24×10¹⁶ |
| 900 | 10²⁰ | −0.205 | +303 | +269 | +292 | +301 | +304 | 7.31×10¹⁶ |
| 900 | 3×10²⁰ | −0.112 | +204 | +170 | +197 | +202 | +204 | 2.07×10¹⁷ |
| 900 | 10²¹ | +0.012 | +86 | +59 | +110 | +85 | +82 | 5.34×10¹⁷ |

With four different tenths of the k-points left out of the fit, the mean S at 300 K and 10¹⁹ holes per cm³ is +488.0, +488.0, +488.1 and +488.0.

With electrons, which are too heavy for band transport, so that these are formal values, BoltzTraP2's sums give the following, with S in μV/K:

| T (K) | Net doping per cm³ | Fermi level into the band (eV) | S xx | S yy | S zz | Mean S | Mean S in the second model | σ/τ (S/(m s)) |
| --- | --- | --- | --- | --- | --- | --- | --- | --- |
| 300 | 10¹⁷ | −0.240 | −876 | −845 | −885 | −870 | −870 | 3.71×10¹³ |
| 300 | 3×10¹⁷ | −0.212 | −781 | −750 | −790 | −775 | −775 | 1.11×10¹⁴ |
| 300 | 10¹⁸ | −0.181 | −678 | −646 | −686 | −672 | −672 | 3.71×10¹⁴ |
| 300 | 3×10¹⁸ | −0.152 | −583 | −552 | −591 | −577 | −577 | 1.11×10¹⁵ |
| 300 | 10¹⁹ | −0.121 | −479 | −448 | −488 | −473 | −473 | 3.70×10¹⁵ |
| 300 | 3×10¹⁹ | −0.092 | −384 | −352 | −392 | −378 | −378 | 1.10×10¹⁶ |
| 300 | 10²⁰ | −0.060 | −277 | −246 | −287 | −272 | −272 | 3.57×10¹⁶ |
| 300 | 3×10²⁰ | −0.029 | −175 | −144 | −187 | −170 | −171 | 9.84×10¹⁶ |
| 300 | 10²¹ | +0.014 | −39 | −7 | −56 | −35 | −39 | 2.24×10¹⁷ |
| 600 | 10¹⁷ | −0.500 | −881 | −861 | −884 | −878 | −883 | 1.94×10¹³ |
| 600 | 3×10¹⁷ | −0.444 | −786 | −766 | −789 | −783 | −788 | 5.83×10¹³ |
| 600 | 10¹⁸ | −0.381 | −682 | −662 | −685 | −679 | −684 | 1.94×10¹⁴ |
| 600 | 3×10¹⁸ | −0.325 | −588 | −568 | −590 | −584 | −589 | 5.82×10¹⁴ |
| 600 | 10¹⁹ | −0.262 | −484 | −464 | −486 | −480 | −485 | 1.94×10¹⁵ |
| 600 | 3×10¹⁹ | −0.205 | −388 | −368 | −391 | −385 | −390 | 5.76×10¹⁵ |
| 600 | 10²⁰ | −0.141 | −282 | −262 | −285 | −279 | −285 | 1.87×10¹⁶ |
| 600 | 3×10²⁰ | −0.080 | −182 | −161 | −184 | −178 | −185 | 5.15×10¹⁶ |
| 600 | 10²¹ | +0.003 | −53 | −28 | −50 | −50 | −61 | 1.20×10¹⁷ |
| 900 | 10¹⁷ | −0.764 | −896 | −873 | −886 | −892 | −902 | 1.33×10¹³ |
| 900 | 3×10¹⁷ | −0.679 | −801 | −778 | −791 | −797 | −807 | 4.00×10¹³ |
| 900 | 10¹⁸ | −0.585 | −697 | −674 | −687 | −694 | −703 | 1.33×10¹⁴ |
| 900 | 3×10¹⁸ | −0.500 | −602 | −580 | −593 | −599 | −609 | 4.00×10¹⁴ |
| 900 | 10¹⁹ | −0.406 | −499 | −476 | −489 | −495 | −505 | 1.33×10¹⁵ |
| 900 | 3×10¹⁹ | −0.321 | −403 | −380 | −393 | −400 | −410 | 3.96×10¹⁵ |
| 900 | 10²⁰ | −0.225 | −298 | −275 | −288 | −295 | −305 | 1.29×10¹⁶ |
| 900 | 3×10²⁰ | −0.133 | −200 | −175 | −187 | −196 | −208 | 3.58×10¹⁶ |
| 900 | 10²¹ | −0.013 | −86 | −51 | −58 | −81 | −99 | 8.84×10¹⁶ |

With four different tenths of the k-points left out of the fit, the mean S at 300 K and 10¹⁹ electrons per cm³ is −473.0, −473.0, −473.0 and −473.0.

### Limits

The error bar on a Seebeck coefficient from the bands alone is its largest change when a tenth of the k-points is left out of the fit. That covers the sampling alone, and not the functional or the model. Spin–orbit coupling is left out of F2-1, though heavy elements make up much of a band edge in the run that relaxed the cell, so that side's mass is uncertain. No power factor is given for holes. The holes' conductivity mass is over 3 electron masses, so they would go only about an atomic spacing between collisions, and band transport doesn't describe them. No power factor is given for electrons. The electrons' conductivity mass is over 3 electron masses, so they would go only about an atomic spacing between collisions, and band transport doesn't describe them. The holes are so heavy that they may hop, and the Seebeck coefficient of a band then doesn't apply. The electrons are so heavy that they may hop, and the Seebeck coefficient of a band then doesn't apply. The bands are taken as rigid, and as they are at 0 K. Whether the crystal can be doped so far, or survives these temperatures, isn't decided here.
